# Elastic constants: CoRe6Au, polymorph F1 (part 2 of 2)

Calculated with VASP (r²SCAN+rVV10).

CoRe6Au is treated as an alloy, with no charges.

## Elastic constants of CoRe6Au, polymorph F1

The last point's cell, positions and forces are:

```
  volume of cell :      222.39
      direct lattice vectors                 reciprocal lattice vectors
     4.369759300 -0.000000000 -0.065546400     0.228897059  0.000000000  0.003433457
     0.000000000  5.356199600 -0.000000000     0.000000000  0.186699540  0.000000000
    -0.142560200  0.000000000  9.504010700     0.001578636  0.000000000  0.105242416

 POSITION                                       TOTAL-FORCE (eV/Angst)
 -----------------------------------------------------------------------------------
      4.35475      0.00000      0.70931         0.001461     -0.000000     -0.000352
      2.05733      2.67810      8.69638        -0.001461     -0.000000      0.000352
     -0.08385      0.00000      5.66491        -0.002014     -0.000000      0.000641
      2.09555      4.03241      6.41697        -0.000466      0.001227      0.000091
      2.09555      1.32379      6.41697        -0.000466     -0.001227      0.000091
      4.31653      1.35431      2.98872         0.000466      0.001227     -0.000091
      4.31653      4.00189      2.98872         0.000466     -0.001227     -0.000091
      2.12617      2.67810      3.80633         0.002014     -0.000000     -0.000641
      4.33277      2.67810      0.71621         0.000523     -0.000000      0.001921
      2.14512      1.35818      1.49235        -0.000108      0.001459      0.000880
      2.14512      3.99802      1.49235        -0.000108     -0.001459      0.000880
     -0.10280      4.03628      7.97889         0.000108      0.001459     -0.000880
     -0.10280      1.31992      7.97889         0.000108     -0.001459     -0.000880
      2.07931      0.00000      8.68948        -0.000523     -0.000000     -0.001921
     -0.07963      2.67810      5.50626        -0.000810     -0.000000      0.001233
      2.12195      0.00000      3.96497         0.000810     -0.000000     -0.001233
 -----------------------------------------------------------------------------------
    total drift:                                0.000000      0.000000      0.000000
```

Strain 3 is ε₃ = 2%, ε₆ = 3%.

```
point 1
DAV:  36    -0.771651331281E+03   -0.64642E-06   -0.23989E-06 68880   0.125E-02
   1 F= -.77165133E+03 E0= -.77165133E+03  d E =0.000000E+00  mag=    -0.0042
  in kB     -46.52793   -49.76823  -128.41663   -55.50585     0.00000     0.00000
  largest force 295.8 meV/Å
point 2
DAV:  14    -0.771687378360E+03    0.27816E-07   -0.69051E-07 55845   0.801E-03
   1 F= -.77168738E+03 E0= -.77168738E+03  d E =0.000000E+00  mag=    -0.0013
  in kB     -47.76625   -52.18329  -107.82931   -51.54974     0.00000     0.00000
  largest force 43.9 meV/Å
point 3
DAV:  10    -0.771687853077E+03    0.17857E-06   -0.61546E-07 55635   0.131E-02
   1 F= -.77168785E+03 E0= -.77168785E+03  d E =0.000000E+00  mag=    -0.0006
  in kB     -47.44795   -50.97007  -107.18641   -51.35696     0.00000     0.00000
  largest force 10.5 meV/Å
point 4
DAV:   5    -0.771687864549E+03    0.61598E-07   -0.14311E-06 61830   0.210E-02
   1 F= -.77168786E+03 E0= -.77168786E+03  d E =0.000000E+00  mag=    -0.0005
  in kB     -47.60365   -51.09760  -107.56590   -51.41212     0.00000     0.00000
  largest force 7.6 meV/Å
point 5
DAV:  14    -0.771687804723E+03   -0.93860E-09   -0.97796E-08 46485   0.539E-03
   1 F= -.77168780E+03 E0= -.77168780E+03  d E =0.000000E+00  mag=    -0.0002
  in kB     -47.24374   -50.41879  -107.70346   -51.53044     0.00000     0.00000
  largest force 22.5 meV/Å
point 6
DAV:  14    -0.771687875958E+03    0.45846E-07   -0.92207E-08 45645   0.603E-03
   1 F= -.77168788E+03 E0= -.77168788E+03  d E =0.000000E+00  mag=    -0.0001
  in kB     -47.34810   -50.71505  -107.42689   -51.44797     0.00000     0.00000
  largest force 4.8 meV/Å
point 7
DAV:  14    -0.771687875492E+03    0.82946E-09   -0.72677E-08 44295   0.557E-03
   1 F= -.77168788E+03 E0= -.77168788E+03  d E =0.000000E+00  mag=    -0.0001
  in kB     -47.38142   -50.62583  -107.51884   -51.44004     0.00000     0.00000
  largest force 6.2 meV/Å
point 8
DAV:  14    -0.771687879698E+03   -0.43074E-07   -0.11646E-07 43860   0.521E-03
   1 F= -.77168788E+03 E0= -.77168788E+03  d E =0.000000E+00  mag=    -0.0000
  in kB     -47.42246   -50.69203  -107.44039   -51.42509     0.00000     0.00000
  largest force 4.8 meV/Å
point 9
DAV:  14    -0.771687866973E+03   -0.52270E-07   -0.75928E-08 43635   0.565E-03
   1 F= -.77168787E+03 E0= -.77168787E+03  d E =0.000000E+00  mag=    -0.0000
  in kB     -47.36171   -50.78229  -107.25360   -51.38186     0.00000     0.00000
  largest force 6.0 meV/Å
point 10
DAV:  14    -0.771687867222E+03   -0.76398E-09   -0.14960E-08 42180   0.241E-03
   1 F= -.77168787E+03 E0= -.77168787E+03  d E =0.000000E+00  mag=    -0.0000
  in kB     -47.43116   -50.85324  -107.32192   -51.38232     0.00000     0.00000
  largest force 6.3 meV/Å
```

The last point's cell, positions and forces are:

```
  volume of cell :      231.47
      direct lattice vectors                 reciprocal lattice vectors
     4.369759300  0.065546400 -0.000000000     0.228897059 -0.003433454  0.000000000
     0.081982600  5.465509800 -0.000000000    -0.002745101  0.183006725  0.000000000
     0.000000000  0.000000000  9.694090900     0.000000000  0.000000000  0.103155624

 POSITION                                       TOTAL-FORCE (eV/Angst)
 -----------------------------------------------------------------------------------
      0.00000      0.00000      0.78413         0.000000     -0.000000     -0.004794
      2.22587      2.76553      8.90996         0.000000     -0.000000      0.004794
      0.00000      0.00000      5.81350         0.000000     -0.000000     -0.001331
      2.25297      4.15868      6.60131        -0.000003      0.006253     -0.001008
      2.19877      1.37238      6.60131         0.000003     -0.006253     -0.001008
      0.02710      1.39315      3.09278        -0.000003      0.006253      0.001008
      4.42464      4.13790      3.09278         0.000003     -0.006253      0.001008
      2.22587      2.76553      3.88059         0.000000     -0.000000      0.001331
      0.04099      2.73275      0.80131         0.000000     -0.000000      0.001409
      2.22024      1.42868      1.55523        -0.001463      0.001524     -0.005496
      2.23150      4.10238      1.55523         0.001463     -0.001524     -0.005496
      0.07635      4.12866      8.13886        -0.001463      0.001524      0.005496
      4.37539      1.40239      8.13886         0.001463     -0.001524      0.005496
      2.18488      0.03277      8.89278         0.000000     -0.000000     -0.001409
      0.04099      2.73275      5.60560         0.000000     -0.000000     -0.001091
      2.18488      0.03277      4.08849         0.000000     -0.000000      0.001091
 -----------------------------------------------------------------------------------
    total drift:                                0.000000      0.000000      0.000000
```

Strain 3 reversed is ε₃ = −2%, ε₆ = −3%.

```
point 1
DAV:  36    -0.771618195943E+03    0.13550E-06   -0.69972E-07 53355   0.143E-02
   1 F= -.77161820E+03 E0= -.77161820E+03  d E =0.000000E+00  mag=    -0.0001
  in kB      38.83361    38.00905   129.73000    61.05992     0.00000     0.00000
  largest force 381.6 meV/Å
point 2
DAV:  12    -0.771647052994E+03    0.61125E-06   -0.13328E-06 61245   0.189E-02
   1 F= -.77164705E+03 E0= -.77164705E+03  d E =0.000000E+00  mag=    -0.0000
  in kB      38.39995    38.18728   114.68460    58.91960     0.00000     0.00000
  largest force 71.8 meV/Å
point 3
DAV:  10    -0.771647684389E+03   -0.34583E-07   -0.56267E-07 53685   0.760E-03
   1 F= -.77164768E+03 E0= -.77164768E+03  d E =0.000000E+00  mag=    -0.0000
  in kB      38.18669    37.77060   112.78445    58.99473     0.00000     0.00000
  largest force 13.2 meV/Å
point 4
DAV:   5    -0.771647708034E+03    0.69505E-06   -0.30458E-06 75480   0.238E-02
   1 F= -.77164771E+03 E0= -.77164771E+03  d E =0.000000E+00  mag=    -0.0000
  in kB      38.22441    37.61751   112.79449    59.02105     0.00000     0.00000
  largest force 7.1 meV/Å
point 5
DAV:  14    -0.771647666653E+03   -0.44667E-07   -0.70091E-08 46050   0.543E-03
   1 F= -.77164767E+03 E0= -.77164767E+03  d E =0.000000E+00  mag=    -0.0000
  in kB      37.93376    36.99520   112.42414    59.13355     0.00000     0.00000
  largest force 18.2 meV/Å
point 6
DAV:  14    -0.771647708124E+03    0.86002E-07   -0.10021E-07 45330   0.632E-03
   1 F= -.77164771E+03 E0= -.77164771E+03  d E =0.000000E+00  mag=    -0.0000
  in kB      38.10704    37.41053   112.64750    59.06614     0.00000     0.00000
  largest force 1.8 meV/Å
point 7
DAV:  14    -0.771647708307E+03    0.35143E-08   -0.13539E-08 43545   0.219E-03
   1 F= -.77164771E+03 E0= -.77164771E+03  d E =0.000000E+00  mag=    -0.0000
  in kB      38.01151    37.31602   112.55186    59.06695     0.00000     0.00000
  largest force 3.6 meV/Å
```

The last point's cell, positions and forces are:

```
  volume of cell :      222.39
      direct lattice vectors                 reciprocal lattice vectors
     4.369759300 -0.065546400  0.000000000     0.228897059  0.003433454 -0.000000000
    -0.081982600  5.465509800 -0.000000000     0.002745101  0.183006725 -0.000000000
     0.000000000  0.000000000  9.313930500     0.000000000  0.000000000  0.107366058

 POSITION                                       TOTAL-FORCE (eV/Angst)
 -----------------------------------------------------------------------------------
      0.00000      0.00000      0.78195        -0.000000     -0.000000      0.000428
      2.14389      2.69998      8.53198        -0.000000     -0.000000     -0.000428
      0.00000      0.00000      5.52389        -0.000000     -0.000000      0.001145
      2.11888      4.09666      6.30334        -0.000479      0.001665     -0.000010
      2.16890      1.30330      6.30334         0.000479     -0.001665     -0.000010
      4.34475      1.33113      3.01059        -0.000479      0.001665      0.000010
     -0.05698      4.06883      3.01059         0.000479     -0.001665      0.000010
      2.14389      2.69998      3.79004        -0.000000     -0.000000     -0.001145
     -0.04099      2.73275      0.75836        -0.000000     -0.000000      0.002206
      2.15090      1.36737      1.48792        -0.001168      0.002834      0.001812
      2.13688      4.03259      1.48792         0.001168     -0.002834      0.001812
      4.29479      4.06735      7.82601        -0.001168      0.002834     -0.001812
     -0.00701      1.33261      7.82601         0.001168     -0.002834     -0.001812
      2.18488     -0.03277      8.55557        -0.000000     -0.000000     -0.002206
     -0.04099      2.73275      5.43176        -0.000000     -0.000000     -0.001005
      2.18488     -0.03277      3.88217        -0.000000     -0.000000      0.001005
 -----------------------------------------------------------------------------------
    total drift:                                0.000000     -0.000000      0.000000
```

### From the stresses to their changes

With a finite basis, VASP's normal stresses carry an offset, which its energies don't, and which falls as one over the volume. It can be read from any strain that changes the volume, provided that both its cells settled and stayed in the same state. Between the two signs, Simpson's rule gives the work per volume as (σ₊ + 4σ₀ + σ₋)·ε/3, and the excess of that over the rise in energy per volume, divided by the change in relative volume, is the offset.

| strain | work (MPa) | rise in energy (MPa) | change in relative volume | offset (GPa) |
| --- | --- | --- | --- | --- |
| 1 | 28.86 | -19.34 | 0.040 | 1.205 |
| 2 | 19.66 | -28.04 | 0.040 | 1.192 |
| 3 | 19.42 | -28.35 | 0.040 | 1.194 |

Their median, 1.194 GPa, times the unstrained volume over the cell's own, is taken off every normal stress from here on. The values span 0.013 GPa. That leaves the unstrained cell with a stress of -0.036 -0.023 -0.047 0.000 0.000 0.000 GPa.

Strain 1. Less the offset, the relaxed stress is 13.100 3.448 3.303 4.955 0.000 0.000 GPa, and the opposite strain's -15.533 -4.511 -5.301 -5.128 0.000 0.000. Half their difference is 14.316 3.979 4.302 5.042 0.000 0.000 GPa. From the first points, with the atoms clamped, it is 14.459 4.157 4.323 6.337 0.000 0.000 GPa. The atoms relaxed away from where the strain put them. Taking half the difference between the two signs, the root mean square and the largest shift of each element are, in mÅ: Co 15.0 and 15.0; Re 21.1 and 31.5; Au 38.2 and 38.2.

Strain 2. Less the offset, the relaxed stress is 3.241 10.517 3.959 0.000 5.134 0.000 GPa, and the opposite strain's -4.806 -13.641 -4.808 0.000 -5.802 0.000. Half their difference is 4.023 12.079 4.384 0.000 5.468 0.000 GPa. From the first points, with the atoms clamped, it is 4.195 13.341 4.412 0.000 5.913 0.000 GPa. The atoms relaxed away from where the strain put them. Taking half the difference between the two signs, the root mean square and the largest shift of each element are, in mÅ: Co 14.5 and 14.5; Re 19.6 and 25.6; Au 19.3 and 19.3.

Strain 3. Less the offset, the relaxed stress is 3.572 3.914 9.561 0.000 0.000 5.138 GPa, and the opposite strain's -5.020 -4.950 -12.474 0.000 0.000 -5.907. Half their difference is 4.296 4.432 11.018 0.000 0.000 5.522 GPa. From the first points, with the atoms clamped, it is 4.292 4.413 12.931 0.000 0.000 5.828 GPa. The atoms relaxed away from where the strain put them. Taking half the difference between the two signs, the root mean square and the largest shift of each element are, in mÅ: Co 14.6 and 14.6; Re 19.5 and 31.5; Au 23.6 and 23.6.

### Checks

The energies give a second estimate of each strain's stiffness, ε·Cε/|ε|², which owes nothing to the stresses. It can be much noisier, since the number of plane waves changes in steps with the cell, and so is only a check against gross errors. The sag is the work done on a cell, by the trapezoid rule, less its rise in energy, as a mean over the two signs. It is near zero if the response is linear, and large if the atoms or electrons fell into another state.

| strain | stiffness from the stresses (GPa) | from the energies (GPa) | mean sag (meV/atom) | largest shift of an atom (mÅ) | largest stress that the fit misses (GPa) |
| --- | --- | --- | --- | --- | --- |
| 1 | 336.6 | 337.1 | -0.030 | 39.5 | 0.022 |
| 2 | 312.0 | 311.5 | 0.031 | 25.9 | 0.024 |
| 3 | 296.9 | 296.9 | 0.002 | 34.9 | 0.024 |

To test the k-mesh, strain 1's relaxed cells were calculated again on a 13×11×6 mesh, without relaxing further. Less the offset, the stress came out, in GPa, as:

```
strain 1          12.9745 3.5778 3.3784 4.9932 0.0000 0.0000
strain 1 reversed -15.5879 -4.4158 -5.2627 -5.1516 0.0000 0.0000
```

Divided by the strain's smallest component, 2%, the change in half their difference moves a constant by at most 1.75 GPa.

To test the strain's size, strain 3 was repeated at half of it.

For ε₃ = 1%, ε₆ = 1.5%, the points were:

```
point 1
DAV:  36    -0.771867884981E+03    0.98946E-07   -0.10323E-06 63690   0.111E-02
   1 F= -.77186788E+03 E0= -.77186788E+03  d E =0.000000E+00  mag=    -0.0010
  in kB     -30.63157   -31.86903   -72.73736   -28.28898     0.00000     0.00000
  largest force 157.3 meV/Å
point 2
DAV:  11    -0.771876373066E+03    0.43579E-06   -0.37625E-06 84270   0.178E-02
   1 F= -.77187637E+03 E0= -.77187637E+03  d E =0.000000E+00  mag=    -0.0006
  in kB     -31.17873   -33.09874   -63.26527   -26.64797     0.00000     0.00000
  largest force 23.7 meV/Å
point 3
DAV:   7    -0.771876505997E+03   -0.60668E-06   -0.63736E-06 94845   0.182E-02
   1 F= -.77187651E+03 E0= -.77187651E+03  d E =0.000000E+00  mag=    -0.0004
  in kB     -31.35205   -32.72995   -63.41627   -26.67929     0.00000     0.00000
  largest force 8.2 meV/Å
point 4
DAV:   5    -0.771876504157E+03    0.13413E-06   -0.47005E-06 89070   0.233E-02
   1 F= -.77187650E+03 E0= -.77187650E+03  d E =0.000000E+00  mag=    -0.0003
  in kB     -31.30978   -32.44003   -63.10171   -26.69175     0.00000     0.00000
  largest force 5.1 meV/Å
point 5
DAV:  14    -0.771876501547E+03   -0.31017E-07   -0.66454E-08 46140   0.378E-03
   1 F= -.77187650E+03 E0= -.77187650E+03  d E =0.000000E+00  mag=    -0.0001
  in kB     -30.98330   -32.08242   -62.63589   -26.69675     0.00000     0.00000
  largest force 7.1 meV/Å
point 6
DAV:  14    -0.771876507747E+03   -0.60245E-08   -0.69785E-08 45285   0.467E-03
   1 F= -.77187651E+03 E0= -.77187651E+03  d E =0.000000E+00  mag=    -0.0001
  in kB     -31.00721   -32.19633   -62.73971   -26.69434     0.00000     0.00000
  largest force 4.0 meV/Å
point 7
DAV:  14    -0.771876511123E+03   -0.43656E-08   -0.98097E-08 43890   0.479E-03
   1 F= -.77187651E+03 E0= -.77187651E+03  d E =0.000000E+00  mag=    -0.0000
  in kB     -31.00259   -32.23517   -62.86577   -26.69309     0.00000     0.00000
  largest force 4.1 meV/Å
point 8
DAV:  14    -0.771876511391E+03   -0.69122E-08   -0.27958E-08 43335   0.291E-03
   1 F= -.77187651E+03 E0= -.77187651E+03  d E =0.000000E+00  mag=    -0.0000
  in kB     -31.07540   -32.33255   -62.91891   -26.69019     0.00000     0.00000
  largest force 2.2 meV/Å
point 9
DAV:  14    -0.771876511341E+03   -0.48967E-08   -0.10240E-08 42255   0.165E-03
   1 F= -.77187651E+03 E0= -.77187651E+03  d E =0.000000E+00  mag=    -0.0000
  in kB     -31.05048   -32.31035   -62.89012   -26.68996     0.00000     0.00000
  largest force 1.6 meV/Å
```

For ε₃ = −1%, ε₆ = −1.5%, the points were:

```
point 1
DAV:  33    -0.771862069560E+03   -0.14032E-06   -0.10198E-06 59325   0.177E-02
   1 F= -.77186207E+03 E0= -.77186207E+03  d E =0.000000E+00  mag=    -0.0018
  in kB      11.69768    11.62433    56.37374    29.80076     0.00000     0.00000
  largest force 181.1 meV/Å
point 2
DAV:  11    -0.771869685271E+03    0.54563E-06   -0.23868E-06 67620   0.140E-02
   1 F= -.77186969E+03 E0= -.77186969E+03  d E =0.000000E+00  mag=    -0.0007
  in kB      11.57315    11.90531    48.29802    28.49507     0.00000     0.00000
  largest force 29.9 meV/Å
point 3
DAV:   7    -0.771869844628E+03   -0.47728E-06   -0.19363E-06 75255   0.100E-02
   1 F= -.77186984E+03 E0= -.77186984E+03  d E =0.000000E+00  mag=    -0.0005
  in kB      11.38593    11.57377    47.46071    28.59909     0.00000     0.00000
  largest force 8.6 meV/Å
point 4
DAV:   5    -0.771869845410E+03   -0.29348E-06   -0.39550E-06 75360   0.357E-02
   1 F= -.77186985E+03 E0= -.77186985E+03  d E =0.000000E+00  mag=    -0.0003
  in kB      11.09828    11.02515    46.90284    28.58743     0.00000     0.00000
  largest force 3.9 meV/Å
point 5
DAV:  14    -0.771869842836E+03    0.80981E-08   -0.57692E-08 46305   0.408E-03
   1 F= -.77186984E+03 E0= -.77186984E+03  d E =0.000000E+00  mag=    -0.0002
  in kB      11.27680    11.13749    47.05005    28.58688     0.00000     0.00000
  largest force 5.6 meV/Å
point 6
DAV:  14    -0.771869847913E+03   -0.52896E-08   -0.63479E-08 44895   0.512E-03
   1 F= -.77186985E+03 E0= -.77186985E+03  d E =0.000000E+00  mag=    -0.0001
  in kB      11.19204    11.09157    47.02737    28.59091     0.00000     0.00000
  largest force 4.1 meV/Å
point 7
DAV:  14    -0.771869838113E+03   -0.11825E-06   -0.37250E-07 44370   0.126E-02
   1 F= -.77186984E+03 E0= -.77186984E+03  d E =0.000000E+00  mag=    -0.0001
  in kB      11.29096    11.43301    47.37561    28.57452     0.00000     0.00000
  largest force 12.8 meV/Å
point 8
DAV:  14    -0.771869849970E+03   -0.16883E-06   -0.15197E-07 44100   0.520E-03
   1 F= -.77186985E+03 E0= -.77186985E+03  d E =0.000000E+00  mag=    -0.0000
  in kB      11.20085    11.17427    47.07163    28.58756     0.00000     0.00000
  largest force 2.7 meV/Å
point 9
DAV:  14    -0.771869850106E+03   -0.82291E-08   -0.47629E-08 42420   0.389E-03
   1 F= -.77186985E+03 E0= -.77186985E+03  d E =0.000000E+00  mag=    -0.0000
  in kB      11.26056    11.23540    47.12802    28.58866     0.00000     0.00000
  largest force 4.5 meV/Å
```

Less the offset, the relaxed stress is 1.923 2.049 5.107 0.000 0.000 2.669 GPa, and the opposite strain's -2.332 -2.330 -5.919 0.000 0.000 -2.859. Half their difference is 2.127 2.189 5.513 0.000 0.000 2.764 GPa. Doubled, that is 4.255 4.378 11.026 0.000 0.000 5.528 GPa, against the whole strain's 4.296 4.432 11.018 0.000 0.000 5.522. The difference has a part of 0.0289 GPa that is common to the three normal stresses, and at most 0.0371 GPa besides. The first is read as noise in the pressure, which any strain would have, and over a normal strain of 2% it is 1.45 GPa in a constant. The second holds noise as well as any curvature, and over the whole strain's smallest component, 2%, it is 1.85 GPa.

### The tensor

A least-squares fit of a tensor with the crystal's symmetry to all these stresses has 3 to spare. It leaves at most 1.22 GPa unexplained in a constant, and a standard deviation of 1.35 GPa. With the atoms relaxed it is, in GPa:

```
   715.8    200.1    214.9      0.0      0.0      0.0
   200.1    603.9    220.4      0.0      0.0      0.0
   214.9    220.4    550.9      0.0      0.0      0.0
     0.0      0.0      0.0    168.1      0.0      0.0
     0.0      0.0      0.0      0.0    182.3      0.0
     0.0      0.0      0.0      0.0      0.0    184.1
```

With the atoms clamped it is:

```
   723.0    208.8    215.4      0.0      0.0      0.0
   208.8    667.1    220.6      0.0      0.0      0.0
   215.4    220.6    646.6      0.0      0.0      0.0
     0.0      0.0      0.0    211.2      0.0      0.0
     0.0      0.0      0.0      0.0    197.1      0.0
     0.0      0.0      0.0      0.0      0.0    194.3
```

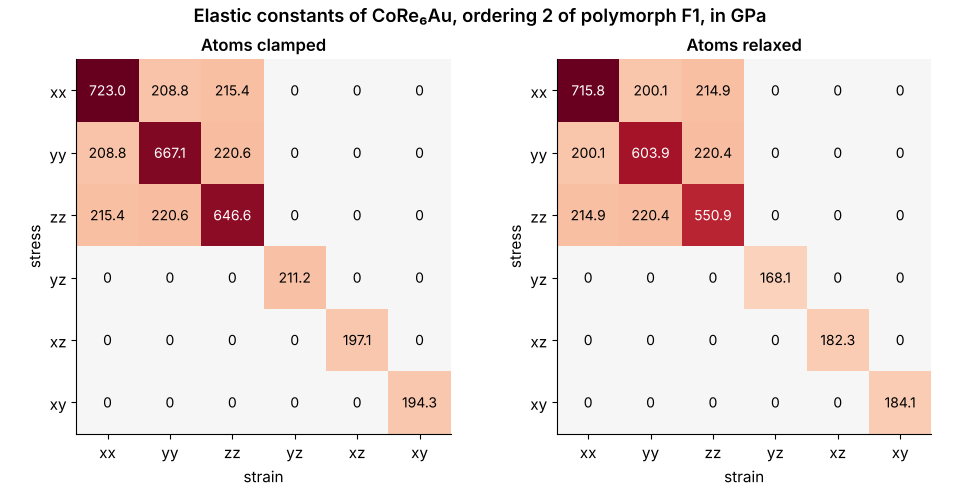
The elastic constants of ordering 2 of polymorph F1 in GPa, with the atoms carried along by the strain (left) and after they relax (right). The atoms' own relaxation lowers the six diagonal constants by 1 to 20%.

The error bar of a constant is taken as the root of the summed squares of the fit's scatter, the change with the mesh and the change with the size of the strain, which is √(1.35² + 1.75² + 1.85²) = 2.88 GPa. A constant with an index of 1, 2 or 3 also has the noise in the pressure, which makes √(2.88² + 1.45²) = 3.22 GPa. It covers those alone, as far as the runs here test them. It leaves out the cutoff, the Fourier grids, the limit on forces, the stress left in the unstrained cell, the functional's error and the effect of temperature.

A crystal is mechanically stable if every strain costs energy, which needs all six eigenvalues to be positive in Kelvin's form, where each shear's row and column is multiplied by √2. They are 336.1, 350.9, 364.5, 368.2, 466.4 and 1053.4 GPa. It is mechanically stable, since the tensor's least eigenvalue is 336.1 GPa, for a strain in the proportions ε₄ = 1. This tests uniform strains only. The atoms relax within each strained cell's own size and symmetry, so an unstable vibration need not show.

### A polycrystal's moduli

The compliance is the tensor's inverse. In 1/TPa it is:

```
    1.65    -0.36    -0.50     0.00     0.00     0.00
   -0.36     2.02    -0.67     0.00     0.00     0.00
   -0.50    -0.67     2.28     0.00     0.00     0.00
    0.00     0.00     0.00     5.95     0.00     0.00
    0.00     0.00     0.00     0.00     5.49     0.00
    0.00     0.00     0.00     0.00     0.00     5.43
```

Voigt's bound gives every grain the same strain. With A = C₁₁ + C₂₂ + C₃₃ = 1870.6, B = C₁₂ + C₁₃ + C₂₃ = 635.4 and D = C₄₄ + C₅₅ + C₆₆ = 534.4 GPa, the bulk modulus is (A + 2B)/9 = 349.1 GPa and the shear modulus (A − B + 3D)/15 = 189.2 GPa. Reuss's bound gives every grain the same stress. The same sums of the compliance are A′ = 5.94, B′ = -1.53 and D′ = 16.87 per TPa, so the bulk modulus is 1/(A′ + 2B′) = 346.2 GPa and the shear modulus 15/(4A′ − 4B′ + 3D′) = 186.4 GPa.

Hill's means of the two bounds are K = 347.6 GPa and G = 187.8 GPa. Young's modulus is then 9KG/(3K + G) = 477.4 GPa, and Poisson's ratio (3K − 2G)/(6K + 2G) = 0.271. The universal index of anisotropy comes from the ratios of the bounds, as 5 × 189.229/186.356 + 349.052/346.226 − 6 = 0.09, where an isotropic solid has 0.

Pugh's ratio K/G is 1.85. The larger it is, the more easily the crystal shears for its resistance to compression.

### How it depends on direction

Written with four indices, C_ijkl is the entry of Voigt's matrix, and S_ijkl is that of the compliance above, halved for each of its two pairs of indices that is a shear. Along a unit vector n, Young's modulus is 1/(S_ijkl n_i n_j n_k n_l), and the linear compressibility, by which a pressure shortens that direction, is S_ijkk n_i n_j. The shear modulus and Poisson's ratio also depend on a second direction at right angles, so the table has their ranges. The squares of the three sound speeds are the eigenvalues of C_ijkl n_j n_l over the density. The directions are those of the conventional cell.

| direction | Young's modulus (GPa) | linear compressibility (1/TPa) | shear modulus (GPa) | Poisson's ratio | sound speeds (km/s) |
| --- | --- | --- | --- | --- | --- |
| [1 0 0] | 606.7 | 0.79 | 182.3 to 184.1 | 0.22 to 0.30 | 3.01, 3.03, 5.97 |
| [0 1 0] | 495.2 | 0.99 | 168.1 to 184.1 | 0.18 to 0.33 | 2.89, 3.03, 5.48 |
| [0 0 1] | 439.4 | 1.11 | 168.1 to 182.3 | 0.22 to 0.29 | 2.89, 3.01, 5.24 |
| [1 1 0] | 471.5 | 0.91 | 173.3 to 224.9 | 0.28 to 0.29 | 2.94, 3.36, 5.49 |
| [1 0 1] | 444.8 | 1.06 | 170.7 to 193.8 | 0.26 to 0.27 | 2.92, 3.13, 5.30 |
| [0 1 1] | 440.1 | 1.08 | 175.2 to 182.7 | 0.20 to 0.32 | 2.96, 3.02, 5.26 |
| [1 1 1] | 442.3 | 1.04 | 175.8 to 193.8 | 0.24 to 0.30 | 2.96, 3.13, 5.30 |

Over all directions, given as Cartesian unit vectors, Young's modulus runs from 438.8 GPa along (0.00, -0.32, 0.95) to 606.7 GPa along (1.00, 0.00, 0.00), and the linear compressibility runs from 0.79 per TPa along (1.00, 0.00, 0.00) to 1.11 per TPa along (0.00, 0.00, 1.00). The shear modulus runs from 168.1 to 227.4 GPa, and Poisson's ratio from 0.18 to 0.34.

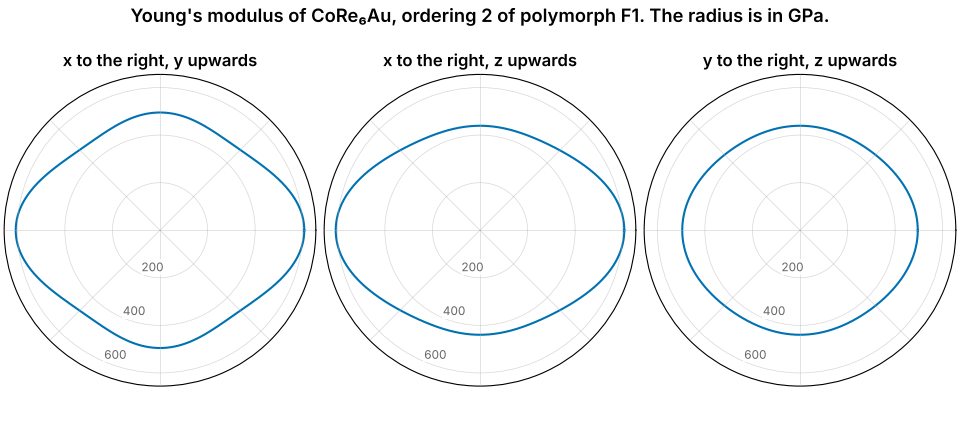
Young's modulus of ordering 2 of polymorph F1 along each direction in the three Cartesian planes. An isotropic solid would give three equal circles. Over all directions, in these planes or not, it runs from 438.8 to 606.7 GPa.

### Sound and the Debye temperature

With the standard atomic masses, the cell's 2746.28 u in 226.98 Å³ make a density ρ of 20.091 g/cm³. In a polycrystal the longitudinal speed is √((K + 4G/3)/ρ) = 5.456 km/s and the transverse √(G/ρ) = 3.057 km/s. With these as v_l and v_t, Debye's mean speed is v = [(2/v_t³ + 1/v_l³)/3]^(−1/3) = 3.403 km/s. Averaging the single crystal's own 1/v³ over directions gives 3.395 km/s instead. With 16 atoms in the cell, Debye's wave number is k_D = (6π² N/V)^(1/3) = 1.6101 per Å, and the Debye temperature is ħ k_D v/k_B = 418 K. It governs the lattice's heat capacity at low temperatures, and ignores the optical branches.

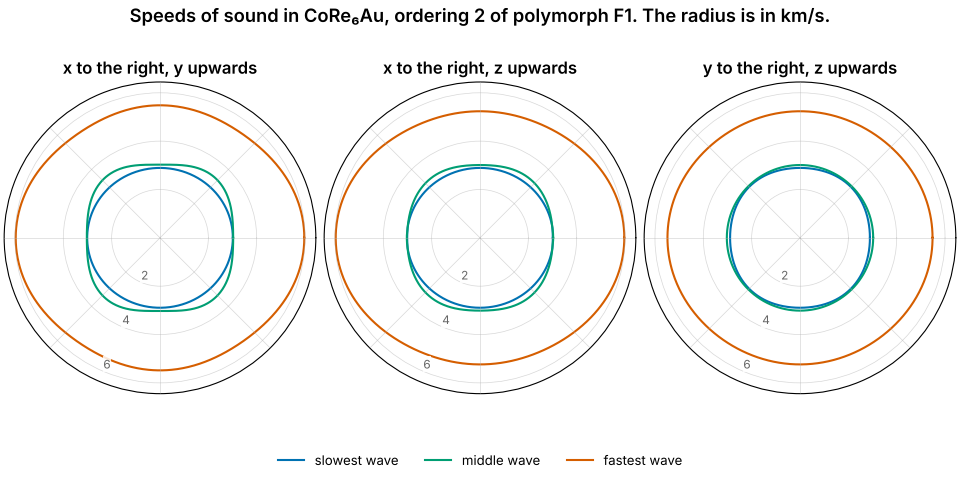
The phase speeds of the three sound waves of ordering 2 of polymorph F1 along each direction in the three Cartesian planes. In these planes the slowest falls to 2.89 km/s, and the fastest reaches 5.97 km/s.

For error bars, the working above was repeated on 1,000 tensors. In each, every independent constant was shifted by a Gaussian draw with a standard deviation of 2.88 GPa. The noise in the pressure, 1.45 GPa, was drawn once for all the constants whose indices are both at most 3, and separately for each that has one such index. Half the range that holds the middle 68% of the results gives K = 347.6 ± 2.0 GPa, G = 187.8 ± 1.2 GPa, a Young's modulus of 477.4 ± 2.6 GPa, a Poisson's ratio of 0.271 ± 0.002, a longitudinal speed of 5.46 ± 0.01 km/s, a transverse speed of 3.06 ± 0.01 km/s and a Debye temperature of 418 ± 1 K. These leave out the uncertainty of Hill's mean itself, which the bounds put within ±1.4 GPa for K and ±1.4 GPa for G.

### Films

A film that is held to a substrate has an equal strain e in its plane and no stress on its faces. Its energy per volume is M e², where M is the plane's biaxial modulus, and its strain along the normal is proportional to e. The tensor gives these for the low-index planes:

| plane | biaxial modulus (GPa) | normal strain over e | energy at a misfit of 2% (meV/atom) |
| --- | --- | --- | --- |
| (1 0 0) | 677.5 | -0.58 | 24.0 |
| (0 1 0) | 701.9 | -0.70 | 24.9 |
| (0 0 1) | 687.9 | -0.79 | 24.4 |
| (1 1 0) | 626.5 | -0.74 | 22.2 |
| (1 0 1) | 659.7 | -0.65 | 23.4 |
| (0 1 1) | 686.9 | -0.74 | 24.3 |
| (1 1 1) | 627.8 | -0.75 | 22.2 |

### How far to trust it

These are the constants of a perfect crystal at 0 K without vibrations. Warming usually softens a crystal, and pores soften a polycrystal much more. No error bar here covers the functional's own error.
